# Growing a film: the amorphous limit and substrates: Cs5K5Rb6Tl5Au6Cl18F9, polymorph F1

The nominal charges in Cs5K5Rb6Tl5Au6Cl18F9 are Cs +1, K +1, Rb +1, Tl +1, Au +1, Cl -1 and F -1.

Five copies of S1, of 108 atoms each, were melted in the learned potential at 1600 K, which is superheated and no melting point, and held there for 8 ps. Each liquid was relaxed as it stood, and also cooled from 1200 to 320 K at 27.5 K/ps and then relaxed.

To melt it, the crystal was expanded and heated in steps. The slowest element's mean square displacement in each step, as the median of the five, and then in each held liquid over its second half:
```
1200 K  2.69 Å²
1600 K  7.10 Å²
in the liquids: 8.6 13.3 7.2 7.2 10.7 Å²
```

Energies in meV/atom at 0 K. Strongest Bragg peak (S1 has 0.19; above 0.5 not counted as a glass, a test that a recrystallised sample would pass here). Share of the nominal anions bonded to another one.
```
melt  quench   E - E(S1)  V/V(S1)  Bragg peak  paired anions
   1  at once      +37.4     1.02        0.09           0.00
   2  at once      +37.3     1.04        0.08           0.00
   3  at once      +58.1     1.07        0.08           0.00
   4  at once      +34.8     1.05        0.07           0.00
   5  at once      +49.3     1.06        0.09           0.00
   1  cooled       +36.0     1.06        0.09           0.00
   2  cooled       +37.9     1.06        0.07           0.00
   3  cooled       +39.3     1.05        0.08           0.00
   4  cooled       +39.1     1.08        0.08           0.00
   5  cooled       +32.2     1.03        0.13           0.00
at once: 5 glasses, lowest +34.8, mean +43.4, standard deviation 10.0
cooled: 5 glasses, lowest +32.2, mean +36.9, standard deviation 2.9
```

The samples are small and were cooled in picoseconds, so a real amorphous film would lie lower, and the limit is an upper bound. The standard deviation is between melts, and leaves out the error of the potential. Only lattices were compared, with nothing calculated of the interface or of reactions at it. Matches in large cells often arise by chance.

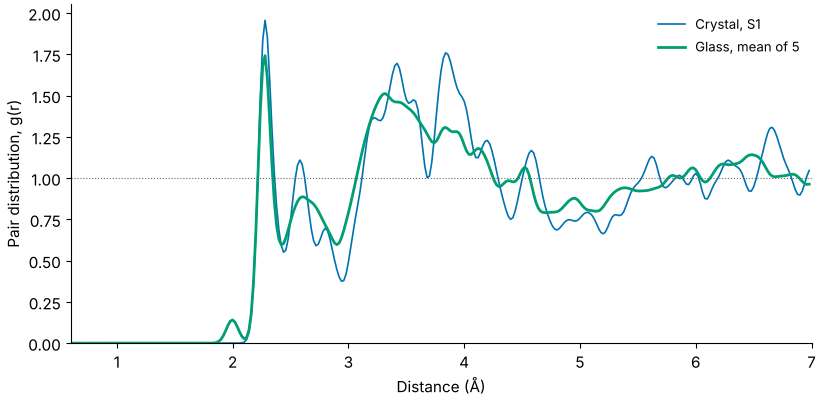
The pair distribution of all atoms in S1 and in the cooled glasses, broadened by 0.05 Å.

Each close polymorph's matches follow. Planes are indexed in the conventional cell on the first line, and a positive strain stretches the film.

```
F1: P1, a b c 11.611 12.469 12.934, angles 115.9 110.0 90.1, from DFT, at this ordering's positions with shared sites taken as one
substrates that match: 0 of 29
```

```
S9: P1, a b c 11.853 12.537 12.627, angles 62.7 69.3 88.0, from DFT
substrates that match: 0 of 29
```

```
S4: P1, a b c 11.597 12.525 13.101, angles 116.6 110.8 90.3, from DFT
substrates that match: 0 of 29
```

```
S7: P1, a b c 11.854 12.510 12.863, angles 62.4 88.6 69.1, from DFT
substrates that match: 0 of 29
```

```
S50: P1, a b c 11.679 12.817 12.833, angles 60.5 70.1 70.9, from DFT
substrates that match: 0 of 29
```

```
S86: P1, a b c 11.602 12.448 12.934, angles 63.8 70.9 89.3, from DFT
substrates that match: 0 of 29
```

```
S76: P1, a b c 11.911 12.711 12.856, angles 118.1 109.4 92.9, from DFT
substrates that match: 0 of 29
```

```
S82: P1, a b c 10.972 12.051 12.912, angles 111.4 95.1 91.2, from DFT
substrates that match: 0 of 29
```
